# Band edges against the vacuum: K16CaPb11Br32O4, polymorph F1

The nominal charges in K16CaPb11Br32O4 are K +1, Ca +2, Pb +2, Br -1 and O -2.

## Set-up

The slabs are cut from F1-1, the ordering of polymorph F1 that stands for the most weight at 300 K, 77%. The slabs are those of the surface energies, with the same indices.

A crystal's levels have no zero of their own, so a slab ties them to the vacuum. A thin slab's own levels are moved by its faces and by confinement, so the crystal's edges are carried into it instead, by the potential at the cores of the atoms in its middle. The ionisation energy runs from the valence top to the vacuum, and the electron affinity from the conduction bottom. Both depend on the face, through its dipole.

## The crystal

In r²SCAN+rVV10 on a 3×3×2 mesh, VASP printed the potential at each atom's core, and the levels at the k-points of the two edges:

```
 average (electrostatic) potential at core
       1-122.1093       2-121.9637       3-121.9828       4-122.0550       5 -84.5905
       6 -84.6479       7 -84.6070       8 -84.6833       9 -84.7542      10 -84.7650
      11 -84.5650      12 -84.7091      13 -84.7772      14 -84.4079      15 -84.5846
      16 -84.5840      17 -84.6201      18 -84.5620      19 -84.6563      20 -84.7720
      21-102.2252      22 -68.5870      23 -68.1841      24 -68.4541      25 -68.4570
      26 -68.4063      27 -68.6461      28 -68.2021      29 -68.3528      30 -68.5933
      31 -68.6633      32 -68.2841      33 -68.5718      34 -68.2247      35 -68.2203
      36 -68.3349      37 -68.4302      38 -68.6791      39 -68.2267      40 -67.6027
      41 -68.3368      42 -68.3148      43 -68.6046      44 -67.7357      45 -68.2719
      46 -68.3434      47 -68.8142      48 -68.2954      49 -68.4656      50 -68.4011
      51 -68.3594      52 -68.4005      53 -68.5921      54 -59.8120      55 -59.6001
      56 -59.8137      57 -59.6082      58 -60.1300      59 -60.0807      60 -59.7264
      61 -59.4333      62 -59.4970      63 -60.1345      64 -60.2423

 k-point     5 :      -0.3333    0.3333    0.0000
  band No.  band energies     occupation 
    287       0.0341      2.00000
    288       0.0848      2.00000
    289       0.2270      2.00000
    290       3.9509      0.00000
    291       4.0214      0.00000
    292       4.1374      0.00000

 k-point     7 :       0.3333    0.0000    0.5000
  band No.  band energies     occupation 
    287       0.0270      2.00000
    288       0.1229      2.00000
    289       0.2084      2.00000
    290       3.9154      0.00000
    291       4.0184      0.00000
    292       4.1448      0.00000
```

The highest filled level is 0.227 eV and the lowest empty one 3.915, on the crystal's own zero. The band structure of this state, which has more k-points and is given with its DFT results, found its top 0.000 eV above the mesh's, so at 0.227 eV, and a gap of 3.689.

## The (001) face

The slab has 64 atoms in 1 repeat of the crystal, and as cut is 16.0 Å thick. No thicker one was run in DFT.

This is VASP's electrostatic energy of an electron, averaged over planes, on the slab's own zero. Each pair is a height above the slab's middle in Å and the energy in eV.

```
−15.26 3.420; −14.76 3.421; −14.26 3.421; −13.76 3.421; −13.26 3.422; −12.76 3.423; −12.26 3.424; −11.76 3.425; −11.26 3.427; −10.76 3.428; −10.26 3.428; −9.76 3.423; −9.26 3.394; −8.76 3.253; −8.26 2.560; −7.76 1.653; −7.26 0.026; −6.76 −1.990; −6.26 −4.773; −5.76 −5.426; −5.26 −2.280; −4.76 −0.016; −4.26 −2.142; −3.76 −4.484; −3.26 −5.000; −2.76 −3.501; −2.26 −1.708; −1.76 −0.796; −1.26 −3.333; −0.76 −5.222; −0.26 −4.334; 0.24 −2.064; 0.74 −0.892; 1.24 −1.936; 1.74 −4.042; 2.24 −4.642; 2.74 −3.019; 3.24 −1.011; 3.74 −1.786; 4.24 −4.634; 4.74 −6.340; 5.24 −4.836; 5.74 −2.255; 6.24 −1.504; 6.74 −2.890; 7.24 −4.575; 7.74 −3.794; 8.24 −1.347; 8.74 1.620; 9.24 2.750; 9.74 2.999; 10.24 3.057; 10.74 3.071; 11.24 3.075; 11.74 3.076; 12.24 3.076; 12.74 3.076; 13.24 3.076; 13.74 3.076; 14.24 3.075; 14.74 3.075; 15.24 3.075
```

The vacuum level, read 1.5 Å from the cell's edge, is 3.421 eV below the slab and 3.075 above it. It changes by 0.001 eV over the next 0.7 Å inward.

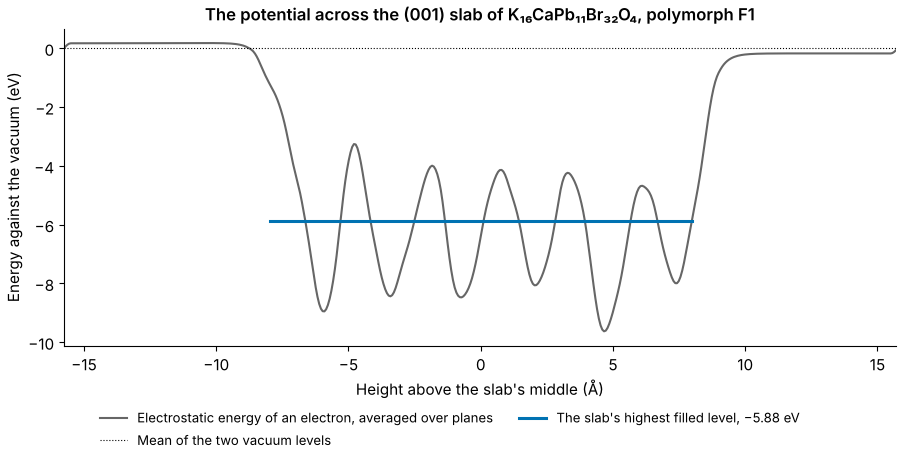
The potential across the (001) slab in r²SCAN+rVV10, with the slab's own highest filled level. The step at the cell's edge is the dipole correction.

VASP printed the potential at each atom's core, and the levels at the k-points of the slab's highest filled one and its lowest empty one:

```
 average (electrostatic) potential at core
       1-124.7909       2-124.8454       3-125.4600       4-125.3812       5 -88.2705
       6 -87.5315       7 -87.6001       8 -88.0011       9 -87.4959      10 -87.5808
      11 -87.3638      12 -87.7501      13 -87.7351      14 -87.6379      15 -87.7549
      16 -87.8754      17 -87.9729      18 -88.1729      19 -88.3832      20 -88.0143
      21-105.4296      22 -70.9286      23 -71.0579      24 -71.2020      25 -70.8057
      26 -70.7637      27 -71.2741      28 -71.2617      29 -71.6377      30 -71.4916
      31 -71.0272      32 -71.4161      33 -71.2858      34 -71.4200      35 -71.3888
      36 -71.2857      37 -71.3437      38 -71.4086      39 -70.6621      40 -71.9608
      41 -71.3210      42 -71.4040      43 -71.8085      44 -71.5718      45 -71.8189
      46 -72.0237      47 -71.0976      48 -71.6743      49 -71.9027      50 -71.4374
      51 -71.3693      52 -71.3083      53 -70.8209      54 -63.0405      55 -63.0184
      56 -62.6416      57 -62.2543      58 -62.4427      59 -62.7140      60 -63.1842
      61 -63.4348      62 -62.8895      63 -63.0244      64 -63.1637

 k-point     2 :       0.5000    0.0000    0.0000
  band No.  band energies     occupation 
    287      -2.9126      2.00000
    288      -2.7853      2.00000
    289      -2.6357      2.00000
    290       0.6676      0.00000
    291       0.7151      0.00000
    292       0.8431      0.00000

 k-point     3 :       0.0000    0.5000    0.0000
  band No.  band energies     occupation 
    287      -2.9370      2.00000
    288      -2.8062      2.00000
    289      -2.6920      2.00000
    290       0.6547      0.00000
    291       0.7892      0.00000
    292       0.8528      0.00000
```

The potential at each atom's core, in eV, is compared with that at the same site of the crystal. The atoms marked as inner give the shift between the two zeros, and the others show how far the face's influence reaches.

| Atom | Height (Å) | In the slab | In the crystal | Shift | Inner |
| --- | --- | --- | --- | --- | --- |
| Br 22 | −7.69 | −70.929 | −68.406 | −2.522 |  |
| K 5 | −7.04 | −88.270 | −84.585 | −3.686 |  |
| Br 24 | −6.57 | −71.202 | −68.454 | −2.748 |  |
| Br 23 | −6.49 | −71.058 | −68.663 | −2.395 |  |
| Br 26 | −6.04 | −70.764 | −68.184 | −2.580 |  |
| Br 25 | −6.03 | −70.806 | −68.225 | −2.581 |  |
| K 7 | −5.89 | −87.600 | −84.408 | −3.192 |  |
| Pb 54 | −5.78 | −63.041 | −60.130 | −2.910 |  |
| K 6 | −5.75 | −87.531 | −84.754 | −2.777 |  |
| Br 27 | −5.69 | −71.274 | −68.466 | −2.809 |  |
| K 8 | −5.36 | −88.001 | −84.683 | −3.318 |  |
| Pb 55 | −3.96 | −63.018 | −60.242 | −2.776 |  |
| Br 28 | −3.95 | −71.262 | −68.315 | −2.947 |  |
| Br 29 | −3.87 | −71.638 | −68.343 | −3.294 |  |
| Br 30 | −3.63 | −71.492 | −68.605 | −2.887 |  |
| Pb 56 | −3.58 | −62.642 | −59.814 | −2.828 |  |
| Pb 57 | −3.56 | −62.254 | −59.433 | −2.821 |  |
| O 1 | −3.54 | −124.791 | −121.983 | −2.808 |  |
| Br 31 | −3.04 | −71.027 | −68.202 | −2.825 |  |
| Br 32 | −2.75 | −71.416 | −68.430 | −2.986 | yes |
| K 9 | −2.73 | −87.496 | −84.656 | −2.840 | yes |
| Br 33 | −2.69 | −71.286 | −68.359 | −2.926 | yes |
| O 2 | −1.97 | −124.845 | −121.964 | −2.882 | yes |
| Pb 58 | −1.72 | −62.443 | −59.497 | −2.946 | yes |
| K 10 | −1.19 | −87.581 | −84.591 | −2.990 | yes |
| K 11 | −1.06 | −87.364 | −84.584 | −2.780 | yes |
| K 12 | −0.87 | −87.750 | −84.709 | −3.041 | yes |
| Br 34 | −0.67 | −71.420 | −68.587 | −2.833 | yes |
| Br 35 | −0.62 | −71.389 | −68.400 | −2.988 | yes |
| Pb 59 | −0.35 | −62.714 | −59.726 | −2.988 | yes |
| Br 36 | −0.30 | −71.286 | −68.295 | −2.990 | yes |
| Br 37 | −0.03 | −71.344 | −68.353 | −2.991 | yes |
| Br 38 | 0.08 | −71.409 | −68.401 | −3.008 | yes |
| K 13 | 0.75 | −87.735 | −84.648 | −3.087 | yes |
| Br 39 | 1.32 | −70.662 | −67.603 | −3.059 | yes |
| Br 40 | 1.58 | −71.961 | −68.814 | −3.147 | yes |
| Br 41 | 1.66 | −71.321 | −68.220 | −3.101 | yes |
| Pb 60 | 2.08 | −63.184 | −60.135 | −3.050 | yes |
| Br 42 | 2.16 | −71.404 | −68.227 | −3.177 | yes |
| K 14 | 2.23 | −87.638 | −84.562 | −3.076 | yes |
| Br 43 | 2.38 | −71.808 | −68.572 | −3.237 | yes |
| Pb 61 | 2.66 | −63.435 | −60.081 | −3.354 | yes |
| K 15 | 2.78 | −87.755 | −84.620 | −3.135 |  |
| Br 45 | 3.90 | −71.819 | −68.593 | −3.226 |  |
| Br 44 | 3.97 | −71.572 | −68.337 | −3.235 |  |
| K 16 | 4.34 | −87.875 | −84.565 | −3.310 |  |
| O 3 | 4.54 | −125.460 | −122.109 | −3.351 |  |
| Ca 21 | 4.55 | −105.430 | −102.225 | −3.204 |  |
| Pb 62 | 4.64 | −62.889 | −59.600 | −3.289 |  |
| Br 46 | 4.83 | −72.024 | −68.646 | −3.378 |  |
| Br 49 | 5.13 | −71.903 | −68.457 | −3.446 |  |
| Br 47 | 5.13 | −71.098 | −67.736 | −3.362 |  |
| K 17 | 5.18 | −87.973 | −84.765 | −3.208 |  |
| Br 48 | 5.23 | −71.674 | −68.592 | −3.082 |  |
| O 4 | 6.06 | −125.381 | −122.055 | −3.326 |  |
| Pb 63 | 6.46 | −63.024 | −59.608 | −3.416 |  |
| K 18 | 6.52 | −88.173 | −84.777 | −3.396 |  |
| K 19 | 7.14 | −88.383 | −84.772 | −3.611 |  |
| K 20 | 7.20 | −88.014 | −84.607 | −3.407 |  |
| Br 50 | 7.22 | −71.437 | −68.679 | −2.758 |  |
| Pb 64 | 7.67 | −63.164 | −59.812 | −3.352 |  |
| Br 52 | 7.72 | −71.308 | −68.284 | −3.024 |  |
| Br 51 | 7.95 | −71.369 | −68.335 | −3.034 |  |
| Br 53 | 7.99 | −70.821 | −68.272 | −2.549 |  |

The 23 inner atoms' mean shift is −3.021 eV, with a scatter of 0.078 about a slope that, if it went on, would drop 0.48 eV from the middle to a side.

No band edges are taken from this face, since its two sides differ, and its middle holds a field of about 0.06 V/Å, in a slab 16 Å thick. Its own highest filled level lies 6.06 and 5.71 eV under the vacuum below and above.

## The (1 0 −1) face

The slab has 64 atoms in 1 repeat of the crystal, and as cut is 10.8 Å thick. No thicker one was run in DFT.

This is VASP's electrostatic energy of an electron, averaged over planes, on the slab's own zero. Each pair is a height above the slab's middle in Å and the energy in eV.

```
−12.67 2.296; −12.17 2.296; −11.67 2.296; −11.17 2.296; −10.67 2.296; −10.17 2.296; −9.67 2.296; −9.17 2.296; −8.67 2.295; −8.17 2.294; −7.67 2.290; −7.17 2.270; −6.67 2.179; −6.17 1.780; −5.67 0.194; −5.17 −1.986; −4.67 −4.588; −4.17 −5.451; −3.67 −3.774; −3.17 −3.155; −2.67 −4.916; −2.17 −4.731; −1.67 −4.235; −1.17 −3.185; −0.67 −2.768; −0.17 −3.377; 0.33 −4.361; 0.83 −4.545; 1.33 −3.240; 1.83 −4.393; 2.33 −4.604; 2.83 −3.388; 3.33 −3.632; 3.83 −2.357; 4.33 −0.106; 4.83 1.001; 5.33 1.545; 5.83 2.125; 6.33 2.418; 6.83 2.478; 7.33 2.491; 7.83 2.494; 8.33 2.495; 8.83 2.495; 9.33 2.495; 9.83 2.495; 10.33 2.495; 10.83 2.495; 11.33 2.495; 11.83 2.495; 12.33 2.495; 12.83 2.495
```

The vacuum level, read 1.5 Å from the cell's edge, is 2.296 eV below the slab and 2.495 above it. It changes by 0.000 eV over the next 0.7 Å inward.

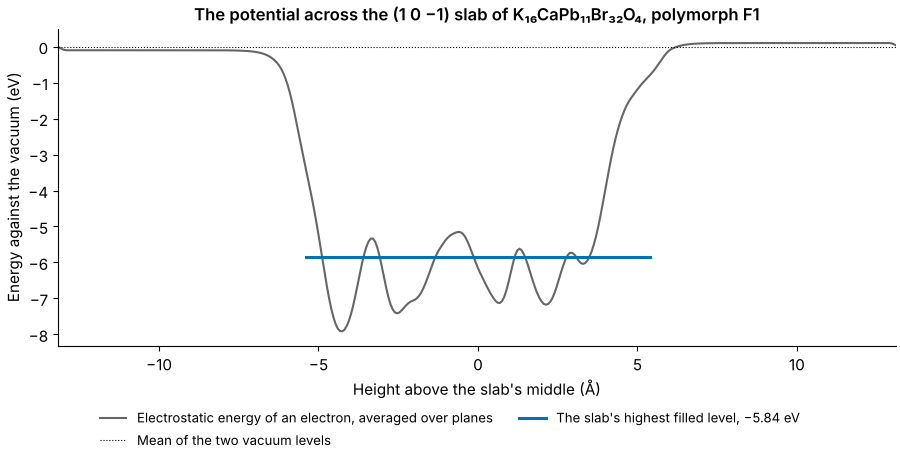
The potential across the (1 0 −1) slab in r²SCAN+rVV10, with the slab's own highest filled level.

VASP printed the potential at each atom's core, and the levels at the k-points of the slab's highest filled one and its lowest empty one:

```
 average (electrostatic) potential at core
       1-126.1463       2-126.0794       3-125.9236       4-125.9539       5 -89.3940
       6 -88.8505       7 -89.2024       8 -88.9383       9 -88.3019      10 -88.5586
      11 -88.8925      12 -88.2903      13 -88.1833      14 -88.2538      15 -88.2394
      16 -88.0717      17 -88.4440      18 -89.1986      19 -88.8491      20 -88.2160
      21-106.1380      22 -71.2070      23 -72.0697      24 -72.0258      25 -72.1855
      26 -72.0724      27 -72.2574      28 -72.3614      29 -72.1833      30 -72.4589
      31 -72.4977      32 -72.4812      33 -72.7913      34 -72.3586      35 -72.4780
      36 -72.6105      37 -71.7776      38 -72.3041      39 -73.0054      40 -72.1768
      41 -71.3447      42 -72.2048      43 -72.2703      44 -72.1582      45 -72.1697
      46 -71.8995      47 -72.1221      48 -70.8605      49 -72.5923      50 -70.8187
      51 -72.0031      52 -70.9995      53 -71.9243      54 -63.8562      55 -63.8210
      56 -64.1253      57 -64.2065      58 -63.5545      59 -64.1694      60 -63.6473
      61 -63.4652      62 -64.2292      63 -63.3614      64 -63.7632

 k-point     1 :       0.0000    0.0000    0.0000
  band No.  band energies     occupation 
    287      -3.5813      2.00000
    288      -3.5337      2.00000
    289      -3.4455      2.00000
    290      -0.3374      0.00000
    291      -0.2778      0.00000
    292       0.0340      0.00000

 k-point     2 :       0.5000    0.0000    0.0000
  band No.  band energies     occupation 
    287      -3.5817      2.00000
    288      -3.5290      2.00000
    289      -3.4484      2.00000
    290      -0.3375      0.00000
    291      -0.2716      0.00000
    292       0.0358      0.00000
```

The potential at each atom's core, in eV, is compared with that at the same site of the crystal. The atoms marked as inner give the shift between the two zeros, and the others show how far the face's influence reaches.

| Atom | Height (Å) | In the slab | In the crystal | Shift | Inner |
| --- | --- | --- | --- | --- | --- |
| Br 22 | −5.27 | −71.207 | −68.225 | −2.982 |  |
| Br 23 | −5.06 | −72.070 | −68.227 | −3.843 |  |
| Pb 54 | −5.03 | −63.856 | −59.812 | −4.044 |  |
| Br 24 | −4.95 | −72.026 | −68.663 | −3.362 |  |
| Br 26 | −4.49 | −72.072 | −68.202 | −3.870 |  |
| K 6 | −4.42 | −88.850 | −84.754 | −4.096 |  |
| Pb 55 | −4.41 | −63.821 | −59.608 | −4.213 |  |
| K 5 | −4.32 | −89.394 | −84.584 | −4.810 |  |
| Br 25 | −4.30 | −72.186 | −68.457 | −3.729 |  |
| O 1 | −4.14 | −126.146 | −122.055 | −4.091 |  |
| Br 27 | −4.13 | −72.257 | −68.353 | −3.905 |  |
| Br 28 | −3.98 | −72.361 | −68.572 | −3.790 |  |
| K 7 | −3.98 | −89.202 | −84.709 | −4.493 |  |
| K 8 | −3.53 | −88.938 | −84.683 | −4.255 |  |
| Pb 57 | −3.21 | −64.207 | −60.135 | −4.072 |  |
| Pb 56 | −3.01 | −64.125 | −60.081 | −4.045 |  |
| K 9 | −2.70 | −88.302 | −84.777 | −3.525 |  |
| O 2 | −2.66 | −126.079 | −122.109 | −3.970 |  |
| Br 29 | −2.65 | −72.183 | −68.315 | −3.868 |  |
| Br 30 | −2.52 | −72.459 | −68.400 | −4.058 |  |
| Pb 58 | −2.49 | −63.554 | −59.600 | −3.954 |  |
| Br 31 | −2.45 | −72.498 | −68.284 | −4.214 |  |
| Br 32 | −2.24 | −72.481 | −68.593 | −3.888 |  |
| Br 33 | −2.21 | −72.791 | −68.679 | −4.112 |  |
| K 10 | −1.62 | −88.559 | −84.585 | −3.974 | yes |
| Br 34 | −1.61 | −72.359 | −68.454 | −3.904 | yes |
| K 11 | −1.52 | −88.892 | −84.656 | −4.236 | yes |
| Pb 59 | −1.50 | −64.169 | −60.242 | −3.927 | yes |
| Br 35 | −1.42 | −72.478 | −68.401 | −4.077 | yes |
| Br 36 | −1.19 | −72.611 | −68.605 | −4.006 | yes |
| Ca 21 | −0.78 | −106.138 | −102.225 | −3.913 | yes |
| Br 37 | −0.44 | −71.778 | −68.220 | −3.557 | yes |
| Pb 60 | −0.25 | −63.647 | −59.726 | −3.921 | yes |
| Br 38 | −0.22 | −72.304 | −68.184 | −4.120 | yes |
| Br 39 | −0.02 | −73.005 | −68.814 | −4.191 | yes |
| Br 40 | 0.29 | −72.177 | −68.592 | −3.585 | yes |
| Br 41 | 0.34 | −71.345 | −67.736 | −3.609 | yes |
| Br 42 | 0.45 | −72.205 | −68.359 | −3.845 | yes |
| Pb 61 | 0.56 | −63.465 | −59.497 | −3.968 | yes |
| K 12 | 0.65 | −88.290 | −84.607 | −3.683 | yes |
| K 13 | 0.69 | −88.183 | −84.562 | −3.621 | yes |
| O 3 | 0.73 | −125.924 | −121.964 | −3.960 | yes |
| K 14 | 0.90 | −88.254 | −84.772 | −3.482 | yes |
| Br 43 | 1.34 | −72.270 | −68.272 | −3.998 | yes |
| Br 44 | 1.41 | −72.158 | −68.466 | −3.693 | yes |
| K 15 | 1.79 | −88.239 | −84.408 | −3.832 | yes |
| K 16 | 1.85 | −88.072 | −84.620 | −3.452 | yes |
| Br 45 | 1.89 | −72.170 | −68.337 | −3.833 | yes |
| Pb 62 | 1.94 | −64.229 | −60.130 | −4.099 | yes |
| Br 46 | 2.18 | −71.900 | −68.343 | −3.556 |  |
| K 17 | 2.20 | −88.444 | −84.591 | −3.853 |  |
| O 4 | 2.47 | −125.954 | −121.983 | −3.971 |  |
| Br 47 | 2.49 | −72.122 | −68.295 | −3.827 |  |
| Br 48 | 2.68 | −70.861 | −68.335 | −2.526 |  |
| Pb 63 | 2.69 | −63.361 | −59.433 | −3.928 |  |
| Br 49 | 2.69 | −72.592 | −68.587 | −4.005 |  |
| K 18 | 3.34 | −89.199 | −84.648 | −4.551 |  |
| Br 50 | 3.45 | −70.819 | −67.603 | −3.216 |  |
| K 19 | 3.47 | −88.849 | −84.765 | −4.084 |  |
| K 20 | 3.58 | −88.216 | −84.565 | −3.651 |  |
| Br 51 | 3.77 | −72.003 | −68.406 | −3.597 |  |
| Br 52 | 3.81 | −70.999 | −68.646 | −2.353 |  |
| Pb 64 | 4.10 | −63.763 | −59.814 | −3.950 |  |
| Br 53 | 5.11 | −71.924 | −68.430 | −3.494 |  |

The 25 inner atoms' mean shift is −3.859 eV, with a scatter of 0.199 about a slope that, if it went on, would drop 0.39 eV from the middle to a side.

No band edges are taken from this face, since its two sides differ, and its middle holds a field of about 0.07 V/Å, in a slab 11 Å thick. Its own highest filled level lies 5.74 and 5.94 eV under the vacuum below and above.

## The (010) face

The slab has 64 atoms in 1 repeat of the crystal, and as cut is 10.8 Å thick. No thicker one was run in DFT.

This is VASP's electrostatic energy of an electron, averaged over planes, on the slab's own zero. Each pair is a height above the slab's middle in Å and the energy in eV.

```
−12.67 2.299; −12.17 2.299; −11.67 2.299; −11.17 2.299; −10.67 2.299; −10.17 2.299; −9.67 2.299; −9.17 2.300; −8.67 2.300; −8.17 2.299; −7.67 2.297; −7.17 2.288; −6.67 2.246; −6.17 2.054; −5.67 1.393; −5.17 0.656; −4.67 0.192; −4.17 −1.931; −3.67 −3.864; −3.17 −3.504; −2.67 −3.714; −2.17 −2.525; −1.67 −1.860; −1.17 −3.314; −0.67 −5.172; −0.17 −3.589; 0.33 −3.265; 0.83 −4.543; 1.33 −4.609; 1.83 −3.888; 2.33 −3.354; 2.83 −3.758; 3.33 −3.833; 3.83 −4.679; 4.33 −4.115; 4.83 −2.884; 5.33 −0.787; 5.83 1.339; 6.33 2.109; 6.83 2.272; 7.33 2.308; 7.83 2.316; 8.33 2.317; 8.83 2.318; 9.33 2.318; 9.83 2.317; 10.33 2.317; 10.83 2.317; 11.33 2.317; 11.83 2.317; 12.33 2.317; 12.83 2.317
```

The vacuum level, read 1.5 Å from the cell's edge, is 2.299 eV below the slab and 2.317 above it. It changes by 0.000 eV over the next 0.7 Å inward.

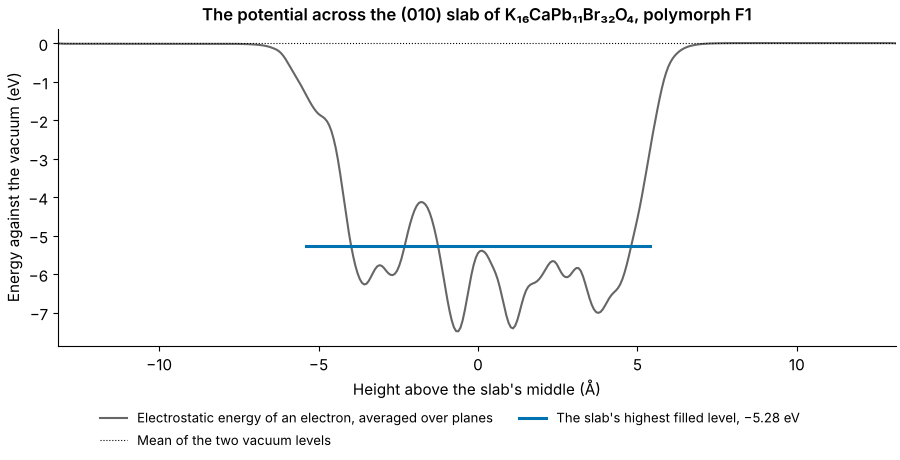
The potential across the (010) slab in r²SCAN+rVV10, with the slab's own highest filled level.

VASP printed the potential at each atom's core, and the levels at the k-points of the slab's highest filled one and its lowest empty one:

```
 average (electrostatic) potential at core
       1-125.3938       2-125.3678       3-125.5893       4-125.5948       5 -88.5688
       6 -88.6818       7 -88.4798       8 -88.1763       9 -88.5684      10 -88.0370
      11 -88.1487      12 -88.2765      13 -88.4143      14 -88.5562      15 -88.0245
      16 -88.3006      17 -88.2639      18 -88.9661      19 -89.0572      20 -88.9043
      21-105.6229      22 -71.5658      23 -71.3178      24 -71.5318      25 -70.7887
      26 -70.5425      27 -71.8933      28 -71.6259      29 -70.8559      30 -70.9759
      31 -71.7412      32 -72.0720      33 -71.9521      34 -71.6666      35 -71.8411
      36 -71.7522      37 -72.1782      38 -72.0960      39 -72.2969      40 -72.3515
      41 -71.9379      42 -71.9773      43 -72.7134      44 -72.7719      45 -72.5024
      46 -72.7798      47 -72.1216      48 -71.8640      49 -71.8969      50 -71.4507
      51 -71.6741      52 -71.9652      53 -72.2062      54 -63.6848      55 -62.8876
      56 -62.9747      57 -63.0639      58 -62.9039      59 -63.6255      60 -63.1086
      61 -62.9255      62 -63.4289      63 -64.3651      64 -64.1738

 k-point     1 :       0.0000    0.0000    0.0000
  band No.  band energies     occupation 
    287      -3.2256      2.00000
    288      -3.1152      2.00000
    289      -2.9674      2.00000
    290       0.0098      0.00000
    291       0.1179      0.00000
    292       0.1350      0.00000

 k-point     2 :       0.5000    0.0000    0.0000
  band No.  band energies     occupation 
    287      -3.2513      2.00000
    288      -3.1049      2.00000
    289      -2.9722      2.00000
    290       0.0038      0.00000
    291       0.0960      0.00000
    292       0.1480      0.00000
```

The potential at each atom's core, in eV, is compared with that at the same site of the crystal. The atoms marked as inner give the shift between the two zeros, and the others show how far the face's influence reaches.

| Atom | Height (Å) | In the slab | In the crystal | Shift | Inner |
| --- | --- | --- | --- | --- | --- |
| Br 22 | −5.32 | −71.566 | −68.315 | −3.251 |  |
| K 5 | −4.96 | −88.569 | −84.754 | −3.815 |  |
| K 6 | −3.99 | −88.682 | −84.584 | −4.098 |  |
| Br 24 | −3.94 | −71.532 | −68.457 | −3.075 |  |
| Br 23 | −3.90 | −71.318 | −68.359 | −2.958 |  |
| K 7 | −3.83 | −88.480 | −84.777 | −3.703 |  |
| K 9 | −3.81 | −88.568 | −84.607 | −3.961 |  |
| K 8 | −3.71 | −88.176 | −84.591 | −3.586 |  |
| Br 25 | −3.46 | −70.789 | −68.225 | −2.564 |  |
| Br 29 | −3.12 | −70.856 | −67.736 | −3.120 |  |
| Br 27 | −2.99 | −71.893 | −68.454 | −3.439 |  |
| Br 26 | −2.95 | −70.543 | −68.220 | −2.322 |  |
| Br 30 | −2.77 | −70.976 | −67.603 | −3.373 |  |
| K 10 | −2.61 | −88.037 | −84.565 | −3.472 |  |
| Pb 54 | −2.55 | −63.685 | −60.242 | −3.443 |  |
| Br 28 | −2.48 | −71.626 | −68.202 | −3.424 |  |
| Br 31 | −2.19 | −71.741 | −68.466 | −3.276 | yes |
| Br 32 | −2.06 | −72.072 | −68.572 | −3.500 | yes |
| Pb 55 | −1.60 | −62.888 | −59.726 | −3.161 | yes |
| Pb 56 | −1.48 | −62.975 | −59.812 | −3.163 | yes |
| Br 33 | −1.00 | −71.952 | −68.400 | −3.552 | yes |
| Br 34 | −0.90 | −71.667 | −68.335 | −3.332 | yes |
| Pb 57 | −0.82 | −63.064 | −59.600 | −3.464 | yes |
| Pb 58 | −0.79 | −62.904 | −59.433 | −3.471 | yes |
| Br 35 | −0.68 | −71.841 | −68.284 | −3.557 | yes |
| O 1 | −0.63 | −125.394 | −121.964 | −3.430 | yes |
| Br 36 | −0.62 | −71.752 | −68.295 | −3.457 | yes |
| K 11 | −0.61 | −88.149 | −84.620 | −3.529 | yes |
| K 12 | −0.61 | −88.276 | −84.683 | −3.593 | yes |
| O 2 | −0.50 | −125.368 | −122.055 | −3.313 | yes |
| K 13 | 0.31 | −88.414 | −84.709 | −3.705 | yes |
| K 14 | 0.37 | −88.556 | −84.772 | −3.784 | yes |
| Br 37 | 0.51 | −72.178 | −68.605 | −3.574 | yes |
| Br 38 | 0.57 | −72.096 | −68.646 | −3.450 | yes |
| Pb 59 | 0.75 | −63.626 | −60.081 | −3.545 | yes |
| K 15 | 0.90 | −88.025 | −84.408 | −3.617 | yes |
| O 3 | 1.05 | −125.589 | −122.109 | −3.480 | yes |
| O 4 | 1.11 | −125.595 | −121.983 | −3.612 | yes |
| Pb 60 | 1.30 | −63.109 | −59.497 | −3.612 | yes |
| Pb 61 | 1.35 | −62.925 | −59.608 | −3.317 | yes |
| Br 39 | 1.48 | −72.297 | −68.814 | −3.483 | yes |
| Br 40 | 1.52 | −72.352 | −68.592 | −3.759 | yes |
| Br 41 | 1.58 | −71.938 | −68.663 | −3.275 | yes |
| Br 42 | 1.58 | −71.977 | −68.430 | −3.547 | yes |
| Br 43 | 2.21 | −72.713 | −68.184 | −4.529 | yes |
| Br 44 | 2.33 | −72.772 | −68.227 | −4.545 |  |
| K 16 | 2.56 | −88.301 | −84.585 | −3.716 |  |
| K 17 | 2.65 | −88.264 | −84.648 | −3.616 |  |
| Ca 21 | 2.85 | −105.623 | −102.225 | −3.398 |  |
| Pb 62 | 2.94 | −63.429 | −59.814 | −3.615 |  |
| Br 45 | 3.28 | −72.502 | −68.406 | −4.096 |  |
| Br 46 | 3.38 | −72.780 | −68.401 | −4.379 |  |
| K 19 | 3.45 | −89.057 | −84.656 | −4.401 |  |
| K 18 | 3.88 | −88.966 | −84.765 | −4.201 |  |
| Br 47 | 3.91 | −72.122 | −68.593 | −3.528 |  |
| Br 48 | 3.95 | −71.864 | −68.343 | −3.521 |  |
| Br 50 | 4.00 | −71.451 | −68.679 | −2.772 |  |
| Br 49 | 4.15 | −71.897 | −68.587 | −3.310 |  |
| Br 51 | 4.60 | −71.674 | −68.337 | −3.337 |  |
| Pb 64 | 4.65 | −64.174 | −60.130 | −4.044 |  |
| Pb 63 | 4.71 | −64.365 | −60.135 | −4.231 |  |
| K 20 | 4.83 | −88.904 | −84.562 | −4.342 |  |
| Br 53 | 4.98 | −72.206 | −68.353 | −3.853 |  |
| Br 52 | 5.14 | −71.965 | −68.272 | −3.693 |  |

The 29 inner atoms' mean shift is −3.520 eV, with a scatter of 0.210 about a slope that, if it went on, would drop 0.57 eV from the middle to a side.

No band edges are taken from this face, since its two sides differ, and its middle holds a field of about 0.1 V/Å, in a slab 11 Å thick. Its own highest filled level lies 5.27 and 5.28 eV under the vacuum below and above.

## Limits

The faces are clean and in vacuum. Water, adsorbates or another termination add dipoles, which would move these levels. Spin–orbit coupling is left out, and would move an edge that lies on a heavy element. (001) gives no band edges, since its two sides differ, and its middle holds a field of about 0.06 V/Å, in a slab 16 Å thick. (1 0 −1) gives no band edges, since its two sides differ, and its middle holds a field of about 0.07 V/Å, in a slab 11 Å thick. (010) gives no band edges, since its two sides differ, and its middle holds a field of about 0.1 V/Å, in a slab 11 Å thick.
